# Phonon polaritons: KRbTlV3Cl9, polymorph S1289

The nominal charges in KRbTlV3Cl9 are K +1, Rb +1, Tl +1, V +2 and Cl -1.

The modes are from r²SCAN+rVV10 with a Hubbard U of 3.67 eV on V, and the response to a field from HSE06, in our DFT code. The log of the vibrations tells of the spins and the U.

Light and a polar vibration of the same frequency mix into a phonon polariton. Its wave vector is k = 2πν√ε(ν), where ε(ν) is ε∞ plus each mode's S/(ν₀² − ν²). The strengths S follow from the Born charges and the modes, and are printed in the log of the infrared spectrum.

With ε∞ of 3.220, 3.285 and 3.156 along x, y and z, and without damping, these give the following. A dash marks a negative permittivity, at which no wave travels. Only the diagonal is used, which is approximate in a crystal of this low symmetry.

| cm⁻¹ | ε xx | ε yy | ε zz | k/2π along x, y, z's fields (cm⁻¹) |
| --- | --- | --- | --- | --- |
| 5.4 | 6.97 | 6.71 | 6.13 | 14 14 13 |
| 10.4 | 7.04 | 6.75 | 6.17 | 28 27 26 |
| 15.4 | 7.18 | 6.84 | 6.23 | 41 40 38 |
| 20.4 | 7.41 | 6.97 | 6.34 | 56 54 51 |
| 25.4 | 7.82 | 7.21 | 6.50 | 71 68 65 |
| 30.4 | 8.94 | 7.80 | 6.76 | 91 85 79 |
| 35.4 | 7.51 | 8.59 | 7.26 | 97 104 95 |
| 40.4 | 9.70 | 6.76 | 7.70 | 126 105 112 |
| 45.4 | -6.17 | 6.04 | 4.96 | – 112 101 |
| 50.4 | 9.42 | 9.74 | 23.66 | 155 157 245 |
| 55.4 | 6.40 | 7.40 | 3.84 | 140 151 109 |
| 60.4 | 7.54 | 10.08 | 4.96 | 166 192 134 |
| 65.4 | 15.18 | 10.88 | 7.08 | 255 216 174 |
| 70.4 | 5.24 | 2.35 | 7.15 | 161 108 188 |
| 75.4 | 5.21 | 7.67 | 12.65 | 172 209 268 |
| 80.4 | -9.83 | 1.73 | -28.84 | – 106 – |
| 85.4 | 3.22 | 4.76 | 4.70 | 153 186 185 |
| 90.4 | 4.68 | 5.49 | 12.29 | 196 212 317 |
| 95.4 | 5.11 | 5.73 | -0.66 | 216 228 – |
| 100.4 | 4.82 | 6.57 | 4.44 | 221 257 212 |
| 105.4 | 6.86 | 7.72 | 0.89 | 276 293 99 |
| 110.4 | 8.84 | 8.45 | 5.06 | 328 321 248 |
| 115.4 | 4.39 | 6.60 | 4.90 | 242 297 256 |
| 120.4 | 4.34 | 17.64 | 4.18 | 251 506 246 |
| 125.4 | 27.16 | 3.18 | 4.37 | 654 223 262 |
| 130.4 | 3.51 | 6.44 | -3.16 | 244 331 – |
| 135.4 | -3.85 | 4.28 | -0.67 | – 280 – |
| 140.4 | 2.14 | -0.72 | 2.59 | 205 – 226 |
| 145.4 | 0.81 | -2.96 | -1.73 | 131 – – |
| 150.4 | 3.36 | 1.47 | 0.57 | 276 183 113 |
| 155.4 | 7.68 | 2.86 | 1.44 | 431 263 186 |
| 160.4 | 5.84 | 3.16 | 2.04 | 388 285 229 |
| 165.4 | 4.29 | 3.28 | 2.67 | 343 300 270 |
| 170.4 | 18.97 | 7.03 | 3.46 | 742 452 317 |
| 175.4 | -5.09 | 2.47 | 1.01 | – 276 177 |
| 180.4 | 1.29 | 4.13 | 2.89 | 205 367 307 |
| 185.4 | 2.40 | 4.72 | 3.17 | 288 403 330 |
| 190.4 | 3.05 | 5.14 | 3.38 | 332 431 350 |
| 195.4 | 3.69 | 5.59 | 3.63 | 375 462 372 |
| 200.4 | 3.73 | 5.98 | 3.81 | 387 490 391 |
| 205.4 | 4.10 | 6.50 | 3.93 | 416 524 407 |
| 210.4 | 4.57 | 7.19 | 0.97 | 450 564 207 |
| 215.4 | 5.05 | 8.07 | 3.87 | 484 612 424 |
| 220.4 | 5.63 | 9.33 | 4.14 | 523 673 449 |
| 225.4 | 6.43 | 11.18 | 4.18 | 572 754 461 |
| 230.4 | 7.86 | 15.93 | 4.57 | 646 920 493 |
| 235.4 | 6.57 | 20.69 | 4.78 | 603 1071 515 |
| 240.4 | 14.76 | 40.56 | 5.07 | 924 1531 541 |
| 245.4 | 14.18 | 23.71 | 5.44 | 924 1195 572 |
| 250.4 | 9.37 | -16.85 | 5.89 | 767 – 608 |
| 255.4 | 63.76 | 2.90 | 6.60 | 2039 435 656 |
| 260.4 | -64.86 | -18.41 | 6.65 | – – 671 |
| 265.4 | -7.87 | -4.33 | 8.58 | – – 777 |
| 270.4 | -4.39 | -2.95 | 10.78 | – – 888 |
| 275.4 | -2.09 | -1.71 | 18.24 | – – 1176 |
| 280.4 | -0.81 | -0.90 | 327.78 | – – 5077 |
| 285.4 | -0.37 | -0.37 | -19.36 | – – – |
| 290.4 | 0.20 | 0.00 | -8.76 | 131 12 – |
| 295.4 | 0.73 | 0.38 | -3.68 | 252 183 – |
| 300.4 | 0.96 | 0.66 | -2.00 | 294 244 – |
| 305.4 | 1.41 | 0.93 | -0.90 | 362 295 – |
| 310.4 | 0.11 | 0.84 | -0.28 | 105 284 – |
| 315.4 | 1.17 | 1.18 | 0.27 | 342 342 163 |
| 320.4 | 1.41 | 1.34 | 0.64 | 381 371 256 |
| 325.4 | 1.57 | 1.48 | 0.93 | 408 396 313 |
| 330.4 | 1.69 | 1.59 | 1.15 | 430 417 355 |
| 335.4 | 1.80 | 1.70 | 1.34 | 450 437 388 |
| 340.4 | 1.89 | 1.79 | 1.50 | 468 455 416 |
| 345.4 | 1.97 | 1.87 | 1.63 | 485 472 440 |
| 350.4 | 2.04 | 1.94 | 1.74 | 500 489 462 |
| 355.4 | 2.10 | 2.01 | 1.84 | 515 504 482 |
| 360.4 | 2.16 | 2.07 | 1.92 | 530 519 500 |
| 365.4 | 2.21 | 2.13 | 2.00 | 543 533 516 |
| 370.4 | 2.26 | 2.18 | 2.07 | 557 547 532 |
| 375.4 | 2.30 | 2.23 | 2.13 | 570 561 547 |
| 380.4 | 2.34 | 2.28 | 2.18 | 582 574 562 |
| 385.4 | 2.38 | 2.32 | 2.23 | 594 587 576 |
| 390.4 | 2.41 | 2.36 | 2.27 | 606 599 589 |

Where some of the whole tensor's principal values are negative and others positive the crystal is hyperbolic, and guides light on cones. These are the ranges over which the number of negative values stays the same, leaving out those narrower than 3 cm⁻¹:

| From (cm⁻¹) | To (cm⁻¹) | Signs |
| --- | --- | --- |
| 175 | 179 | one principal value negative |
| 249 | 256 | one principal value negative |
| 269 | 281 | two negative |
| 291 | 296 | one principal value negative |
| 296 | 309 | one principal value negative |

A flat face binds a surface polariton near where ε rises through −1, and a small sphere resonates where it rises through −2. Taking each axis as if it were isotropic, and leaving out crossings that lie within 1 cm⁻¹ of a mode with strength along that axis:

| Axis | ε = −1 (cm⁻¹) | ε = −2 (cm⁻¹) |
| --- | --- | --- |
| x | 177 | 46, 176, 276 |
| y | 146, 255 | 255, 274 |
| z | 146, 305 | 300 |

With a break of under 0.5 cm⁻¹ taken as none, the widest band in which ε is under −1 is 259.4–279.9 cm⁻¹ along x, 256.2–279.9 cm⁻¹ along y and 282.3–304.8 cm⁻¹ along z. Such a band can end within 1 cm⁻¹ of a mode, and so at a crossing that the table leaves out.

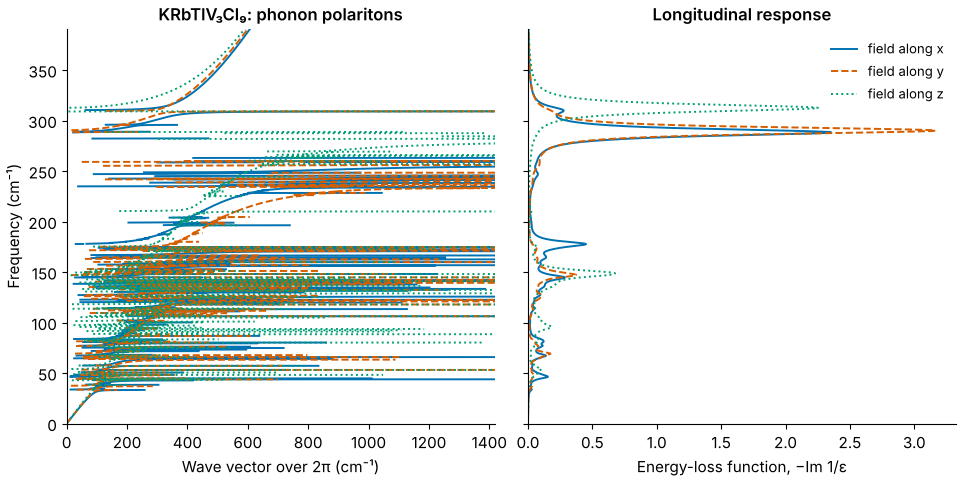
Left: the dispersion of light in polymorph S1289 of KRbTlV3Cl9, without damping, for a field along each Cartesian axis. No wave travels where a curve is missing. Right: the energy-loss function with the assumed widths, which peaks at the longitudinal frequencies.

The widest ranges over which it is hyperbolic without a break, on a grid with steps of 0.07 cm⁻¹, are 249–281, 289–313 and 175–179 cm⁻¹.
